# The statistical mechanics of KAsPo3

The nominal charges in KAsPo3 are K +1, As +5 and Po -2. This works out the orderings within each of its polymorphs, which polymorph is lowest at each temperature, and whether it would split into other compounds. These energies come from the open learned potential PET-MAD (pet-mad-s v1.6.0), an open potential that learned r²SCAN, not from DFT, and are for static structures at zero pressure. Heights are in meV per atom above the lowest state that the search found. A structure is given by its space group, its conventional cell in Å and degrees, and one atom of each site, with its Wyckoff position and fractional coordinates. Wave vectors and meshes refer to the primitive cell that was calculated, which isn't always the one printed. An atom's neighbours are those within 1.2 times the distance of its nearest, with each distance scaled by the two atoms' covalent radii, and any within the sum of those radii.

## Exchanges

The energy in eV to exchange two atoms and relax, from the cheapest to the dearest exchange tried:
In S1, in a cell of 60 atoms: K with As, 1.30 to 2.35.
In S2, in a cell of 30 atoms: K with As, 1.66 to 2.00.
In S3, in a cell of 30 atoms: K with As, 1.62 to 1.91.
In S4, in a cell of 60 atoms: K with As, 1.45 to 2.25.
In S5, in a cell of 40 atoms: K with As, 1.46 to 2.13.
In S6, in a cell of 60 atoms: K with As, 0.53 to 2.20.
In S7, in a cell of 30 atoms: K with As, 1.37 to 1.88.
In S8, in a cell of 60 atoms: K with As, 0.72 to 2.40.
In S9, in a cell of 60 atoms: K with As, 1.29 to 2.05.
In S10, in a cell of 60 atoms: K with As, 1.19 to 2.48.
In S11, in a cell of 60 atoms: K with As, 1.06 to 1.90.
In S12, in a cell of 40 atoms: K with As, 1.39 to 2.13.

## Competing phases

63 phases of these elements were relaxed in the same potential. They are known or predicted structures, some with an element swapped. The lowest mixture of them with the composition KAsPo3, by shares of the atoms, with formation energies in eV per atom:
0.1000 of Po (C2), 0.0000
0.2000 of As (C2/m), 0.0000
0.7000 of K2Po5 (Cmcm), -0.5689
The mixture's formation energy is -0.3982 and that of the lowest state of KAsPo3 is -0.3482 eV per atom, so the crystal lies 50.1 meV/atom above the mixture at 0 K, without zero-point energy. At 0 K in this potential, KAsPo3 is unstable against decomposition into Po, As and K2Po5. A competing phase that the list lacks would raise that height.

Other phases, with the space group that each started in, its formation energy in eV per atom and its height in meV per atom above that mixture's plane:
Po (C2/m) 0.000, 0
K2Po5 (C2/m) -0.567, +2
KAs15 (P-1) -0.119, +5
As (Cmce) 0.009, +9
KPo6 (C2/c) -0.274, +10
Po (Pm-3m) 0.011, +11
Po (R-3m) 0.013, +13
K2Po3 (Pnma) -0.780, +17
K2Po3 (Fddd) -0.779, +18
KPo2 (C2/m) -0.645, +19
K3Po22 (I4/m) -0.195, +44
K2Po3 (Cmce) -0.752, +44
K2Po5 (P212121) -0.524, +45
KPo4 (P21/c) -0.353, +45
K2Po3 (Fmmm) -0.750, +46
KPo3 (P21/c) -0.448, +50
KPoAs2 (P21/m) -0.443, +55
KAs5 (Pmc21) -0.271, +61
K3As11 (Pbcn) -0.348, +79
K2Po3As (P21/c) -0.579, +85
KPo (P63/mmc) -0.905, +91
KAs5 (Pnma) -0.240, +92
KPo (Pbam) -0.902, +94
K2Po2As (Pnma) -0.698, +98
KPo (P4/mmm) -0.870, +126
K3Po4As2 (C2/c) -0.538, +126
K3As7 (Pbca) -0.465, +132
KPo (P63/mmc) -0.858, +137
K3Po3As (P213) -0.715, +138
K5Po4 (C2/m) -0.938, +168
K5Po4 (C2/m) -0.937, +169
K5Po3 (I4/mcm) -1.075, +169
As (Pm-3m) 0.174, +174
K5Po4 (Cm) -0.916, +190
K3Po2 (C2/c) -0.996, +198
KAs2 (C2/m) -0.461, +203
K2Po (Fm-3m) -1.116, +211
KAs2 (C2/m) -0.445, +218
K2Po (Pnma) -1.105, +223
K2Po (P63/mmc) -1.090, +238
K2As3 (Fmmm) -0.546, +251
K2As3 (Fddd) -0.543, +253
KAs (P212121) -0.602, +394
KAs (P21/c) -0.601, +394
K5Po2 (R-3m) -0.917, +505
K5As4 (Cm) -0.589, +517
K5As4 (C2/m) -0.589, +517
K5As4 (P-1) -0.540, +566
K4As3 (Cmcm) -0.565, +573
K8PoAs2 (Immm) -0.644, +804
K2As (R-3m) -0.506, +821
K3As (P63cm) -0.483, +1010
K3As (P63/mmc) -0.480, +1013
K3As (Fm-3m) -0.444, +1049
K3As (P-3c1) -0.427, +1066
K (Fm-3m) 0.000, +1991
K (Im-3m) 0.000, +1991
K (P63/mmc) 0.001, +1992
K (R-3m) 0.001, +1992

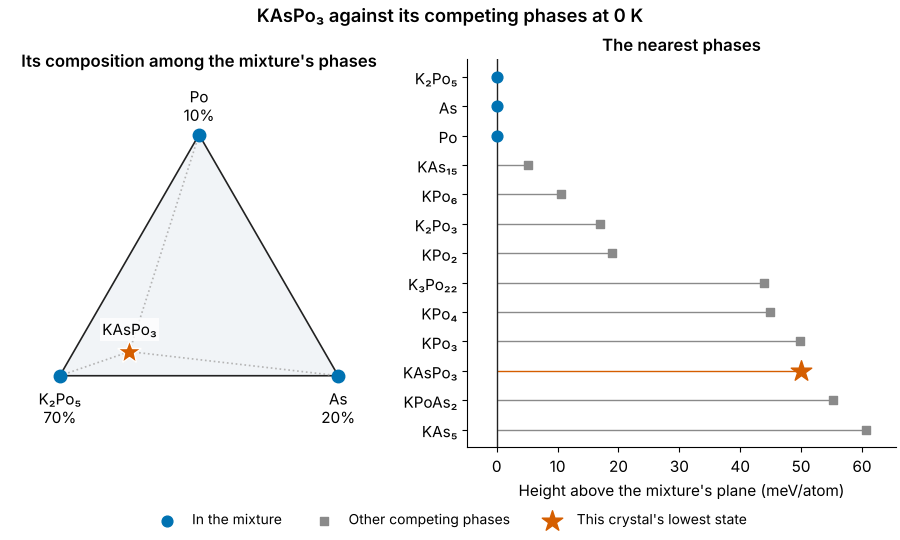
At 0 K the lowest state of KAsPo3 lies 50.1 meV/atom above the lowest mixture of the competing phases that were tried, which by shares of the atoms is 70% K2Po5, 20% As and 10% Po. On the right, the lowest form of each nearby phase is set against a plane through the mixture's energies.

## The polymorphs against temperature

A polymorph is one ordered structure, or one framework with all its orderings, and states of nearly the same structure count as one. Its free energy is its static energy, with the free energy of its own orderings if it has any, plus harmonic vibrations, which for a framework are interpolated between those of up to three orderings. The symmetry copies of a framework's lowest ordering don't count as entropy in it. Polymorphs don't mix: at each temperature the crystal takes the one of lowest free energy. The harmonic estimate flatters floppy frameworks, above all when hot, and knows nothing of melting. Orderings are worked out for only a few frameworks at most, so any other polymorph has no entropy of mixing, and its free energy is an upper bound.

The polymorphs in order of free energy at 300 K, with the space group (at a tolerance of its own, so it can differ from the other tables') and the volume in Å³/atom of the lowest state, and the energy in meV per atom above the products: static, and then the free energy at 100, 300, 600 and 900 K:
S1, P1, 39.06: +50.1; +47.9, +46.2, +44.7, +48.8
S4, P1, 39.00: +55.3; +52.9, +51.1, +49.3, +53.0
S5, P1, 39.09: +56.8; +54.2, +51.9, +49.4, +52.5
S7, P1, 39.33: +58.0; +55.4, +53.0, +50.3, +53.2
S6, P1, 39.40: +57.6; +55.2, +53.2, +51.3, +54.9
S8, P1, 39.47: +58.1; +55.8, +53.7, +51.7, +55.2
S9, P1, 39.08: +58.3; +56.0, +54.1, +52.2, +55.9
S37, P1, 38.54: +61.3; +58.9, +54.2, +47.2, +45.8 (its lowest state is S15; soft modes, so its free energy is rough)
S11, P1, 39.39: +59.7; +57.2, +55.1, +52.8, +56.0
S55, P1, 43.58: +65.6; +61.1, +55.3, +47.4, +45.1 (soft modes, so its free energy is rough)
S27, P1, 40.05: +62.7; +59.4, +55.6, +50.9, +51.8
S10, P1, 38.94: +58.4; +56.7, +56.1, +56.2, +61.9
S18, P1, 39.38: +61.8; +59.0, +56.2, +52.9, +55.3
S13, P1, 39.26: +60.6; +58.2, +56.3, +54.4, +58.0
S51, P1, 40.73: +65.3; +61.4, +56.8, +50.6, +50.0
S111, P1, 39.70: +68.3; +64.0, +58.8, +51.6, +50.1 (soft modes, so its free energy is rough)
S101, P1, 39.35: +68.0; +63.9, +59.0, +52.5, +51.5 (soft modes, so its free energy is rough)
S227, P1, 44.23: +74.2; +68.7, +61.0, +50.2, +45.1 (soft modes, so its free energy is rough)
S41, Cm, 38.90: +64.7; +63.2, +63.1, +63.9, +70.2
S239, P1, 39.37: +74.6; +69.7, +63.2, +54.2, +50.7 (soft modes, so its free energy is rough)
S233, P1, 44.31: +74.3; +69.6, +63.3, +54.8, +51.8 (soft modes, so its free energy is rough)
S240, P1, 43.55: +74.8; +69.9, +63.4, +54.5, +51.0 (soft modes, so its free energy is rough)
S241, P1, 44.51: +74.8; +70.0, +63.6, +54.9, +51.7 (soft modes, so its free energy is rough)
S40, P1, 38.50: +64.5; +63.3, +63.7, +65.2, +72.4

Would KAsPo3 split into other compounds? At each temperature in K, its lowest polymorph, that polymorph's free energy in meV per atom above the products', so that it splits where this is positive, and the reaction:
0 (static): S1, +50.1; 2 KAsPo3 → Po + 2 As + K2Po5
100: S1, +47.9; 2 KAsPo3 → Po + 2 As + K2Po5
200: S1, +46.8; 2 KAsPo3 → 2 As + K2Po5 + Po
300: S1, +46.2; 2 KAsPo3 → 2 As + K2Po5 + Po
450: S1, +45.4; 2 KAsPo3 → 2 As + K2Po5 + Po
600: S1, +44.7; 15 KAsPo3 → KAs15 + 7 K2Po5 + 10 Po
750: S55, +46.2; 15 KAsPo3 → KAs15 + 17 Po + 14 KPo2
900: S227, +45.1; 15 KAsPo3 → KAs15 + 17 Po + 14 KPo2
The gases considered don't include As4 vapour, so the hot rows may put the products too high, and the crystal too stable.

In this potential, at 100, 200, 300 and 450 K KAsPo3 is unstable, and would split into As, K2Po5 and Po; at 600 K it is unstable, and would split into K2Po5, KAs15 and Po; at 750 and 900 K it is unstable, and would split into KAs15, KPo2 and Po. The products are the lowest mixture of the competing phases at each temperature, as ordered harmonic solids or ideal gases at 1 bar. There are no liquids, so a temperature at which a gas appears is rough. They form no solid solutions, which flatters a hot crystal. Nothing here says how fast it would split. Among the products at 0 K, Po and K2Po5 came from a known structure with an element swapped. At 300 K, the form of Po that is used had over 1% of imaginary modes in a small supercell, so the products' free energy is rough.

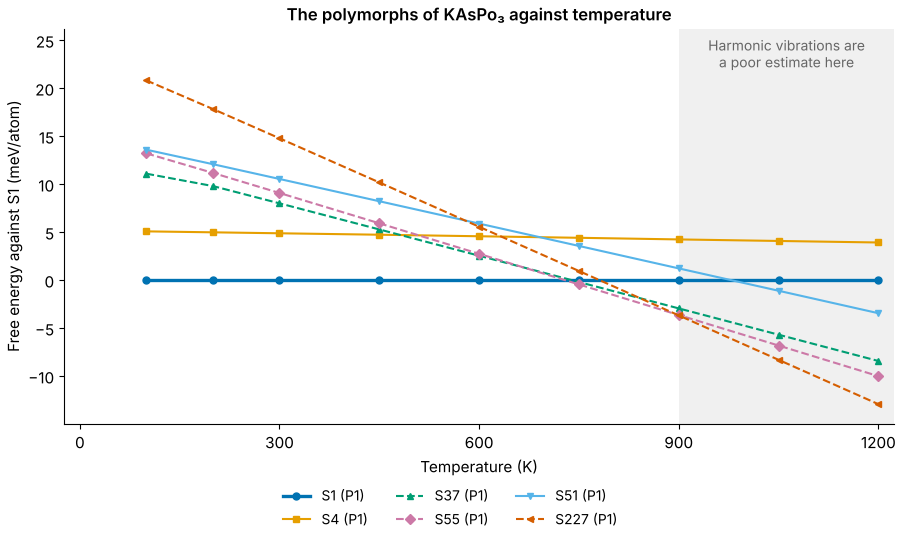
The free energies of the 6 polymorphs that come nearest to the lowest at some temperature up to 900 K, each with harmonic vibrations and any orderings of its own. The lowest is S1 from 100 to 600 K, S55 at 750 K and S227 at 900 K. The next is S4 at 300 K, 4.9 meV/atom higher, and S55 at 900 K, 0.0 meV/atom higher. Dashed lines are rough: S37, S55 and S227 owe much to soft modes, where the harmonic estimate is poor.

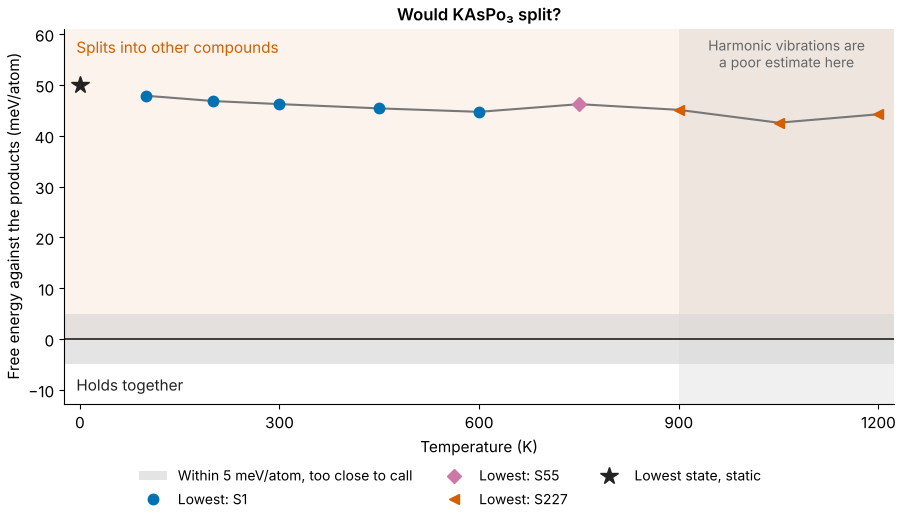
The free energy of the lowest polymorph against the lowest products at each temperature, in the learned potential with harmonic vibrations on both sides. It lies at +46.2 meV/atom at 300 K and +45.1 at 900 K. S55 and S227 owe much to soft modes, where the harmonic estimate is poor. The products are As, K2Po5 and Po at 300 K, and KAs15, KPo2 and Po at 900 K. By 1200 K they are KPo2, Po and As2 gas. They form no solid solutions, and nothing is allowed to melt.
